# The electronic structure of KRbTlV3Cl9, state by state (part 2 of 2)

The nominal charges in KRbTlV3Cl9 are K +1, Rb +1, Tl +1, V +2 and Cl -1. A search with a learned interatomic potential found its low states, of which a few were chosen to stand for the rest. The states were relaxed in DFT (VASP 6.6.1, r²SCAN+rVV10, PAW, a cutoff of 600 eV, no spin-orbit coupling and no U), keeping their symmetry. They were picked by the potential's energies, as the lowest states of the close polymorphs and of some unlike ones, with samples of the orderings, so some low states are left out. The relaxations used a coarser k-mesh than the final energies and bands. Spins started parallel, so other magnetic orders weren't tried here. A structure is given by its space group, its conventional cell in Å and degrees, and one atom of each site, with its Wyckoff position and fractional coordinates. Wave vectors and meshes refer to the primitive cell that was calculated, which isn't always the one printed. An atom's neighbours are those within 1.2 times the distance of its nearest, with each distance scaled by the two atoms' covalent radii, and any within the sum of those radii.

F3-1, one ordering of polymorph F3, has 30 atoms in the cell that was calculated.
Its relaxation, from the learned potential's structure, with the volume in Å³/atom, the pressure in GPa, the largest force in eV/Å and the energy in meV/atom above the last step's:
24.655 +0.60 0.053 +2.04
25.151 +0.10 0.043 +1.84
24.961 +0.05 0.020 +0.06
24.950 +0.07 0.006 0.00
Relaxed:
Cc; a 20.466, b 11.828, c 6.191, α 90.0, β 92.7, γ 90.0
K 4a 0.000 0.330 0.819
Rb 4a 0.334 0.334 0.835
Tl 4a 0.669 0.337 0.836
V 4a 0.163 0.500 0.493
V 4a 0.834 0.500 0.636
V 4a 0.502 0.501 0.141
Cl 4a 0.081 0.418 0.228
Cl 4a 0.163 0.664 0.242
Cl 4a 0.245 0.417 0.255
Cl 4a 0.834 0.664 0.386
Cl 4a 0.917 0.421 0.401
Cl 4a 0.752 0.418 0.373
Cl 4a 0.083 0.084 0.905
Cl 4a 0.003 0.836 0.894
Cl 4a 0.920 0.082 0.878
Rb has 11 Cl at 3.39–3.96 Å; K has 9 Cl at 3.14–3.47 Å; Tl has 10 Cl at 3.25–3.79 Å; V has 6 Cl at 2.47–2.49 Å.
By those neighbours, the Rb polyhedra share edges and faces with one another and form chains; the K polyhedra share edges with one another and form chains; the Tl polyhedra share corners and faces with one another and form chains; the V polyhedra share faces with one another and form chains. All the bonds between cations and anions together form a three-dimensional network.

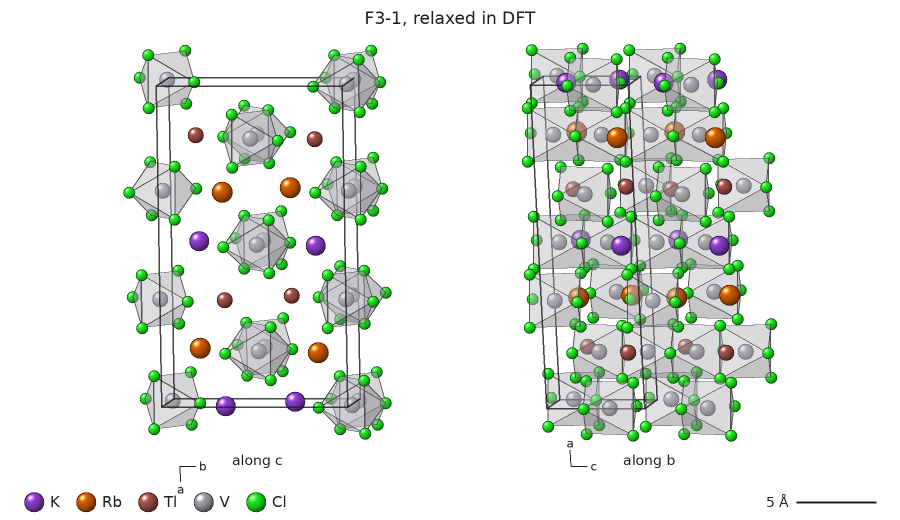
F3-1, relaxed in DFT, seen along c (left) and along b (right), with its conventional cell outlined. Polyhedra are drawn round V, and the bonds of Rb, K and Tl are left out.

F3-88, an ordering of polymorph F3, has 60 atoms in the cell that was calculated.
Its relaxation, from the learned potential's structure, with the volume in Å³/atom, the pressure in GPa, the largest force in eV/Å and the energy in meV/atom above the last step's:
24.656 +0.59 0.109 +3.09
25.152 +0.08 0.100 +2.87
25.056 +0.05 0.052 +1.04
24.994 +0.08 0.023 +0.20
24.969 +0.07 0.014 0.00
Relaxed:
P1; a 11.835, b 12.378, c 13.152, α 116.0, β 116.7, γ 90.0
K 0.666 0.908 0.001
Rb 0.998 0.833 0.332
Rb 0.333 0.082 0.332
K 0.667 0.503 0.662
K 0.335 0.159 0.002
Rb 0.998 0.333 0.332
Rb 0.333 0.584 0.332
K 0.995 0.754 0.663
Tl 0.667 0.002 0.663
Tl 0.334 0.662 0.002
Tl 0.994 0.251 0.661
Tl 0.668 0.413 0.003
V 0.336 0.084 0.674
V 0.665 0.972 0.332
V 0.997 0.077 0.995
V 0.997 0.327 0.994
V 0.337 0.833 0.672
V 0.667 0.722 0.333
V 0.336 0.583 0.671
V 0.666 0.472 0.333
V 0.996 0.577 0.994
V 0.997 0.827 0.995
V 0.336 0.334 0.673
V 0.665 0.222 0.332
Cl 0.173 0.958 0.675
Cl 0.336 0.882 0.508
Cl 0.501 0.034 0.836
Cl 0.664 0.770 0.167
Cl 0.830 0.924 0.497
Cl 0.502 0.847 0.333
Cl 0.665 0.173 0.496
Cl 0.503 0.020 0.166
Cl 0.829 0.096 0.331
Cl 0.500 0.209 0.675
Cl 0.335 0.284 0.837
Cl 0.172 0.131 0.509
Cl 0.159 0.451 0.991
Cl 0.998 0.029 0.160
Cl 0.832 0.376 0.831
Cl 0.832 0.201 0.992
Cl 0.000 0.126 0.833
Cl 0.161 0.779 0.159
Cl 0.173 0.459 0.674
Cl 0.336 0.381 0.508
Cl 0.500 0.535 0.835
Cl 0.662 0.271 0.167
Cl 0.829 0.423 0.497
Cl 0.502 0.348 0.334
Cl 0.668 0.674 0.498
Cl 0.504 0.521 0.169
Cl 0.832 0.599 0.336
Cl 0.501 0.708 0.673
Cl 0.335 0.784 0.835
Cl 0.171 0.631 0.507
Cl 0.159 0.951 0.992
Cl 0.998 0.529 0.159
Cl 0.833 0.877 0.833
Cl 0.831 0.701 0.991
Cl 0.998 0.627 0.831
Cl 0.161 0.279 0.159
Rb has 11 or 12 Cl at 3.38–4.05 Å (uncounted ones from 4.06); K has 9 or 10 Cl at 3.17–3.69 Å; Tl has 9 or 10 Cl at 3.17–3.68 Å; V has 6 Cl at 2.47–2.49 Å.
By those neighbours, the Rb polyhedra share edges and faces with one another and form chains; the K polyhedra share corners, edges and faces with one another and form sheets; the Tl polyhedra share corners, edges and faces with one another and form sheets; the V polyhedra share faces with one another and form chains. All the bonds between cations and anions together form a three-dimensional network.

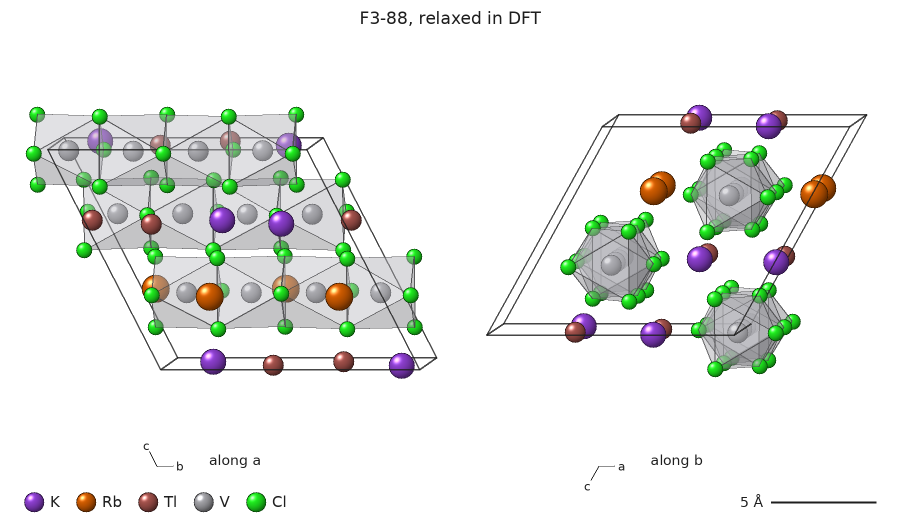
F3-88, relaxed in DFT, seen along a (left) and along b (right), with its conventional cell outlined. Polyhedra are drawn round V, and the bonds of Rb, K and Tl are left out.

F4-a, an ordering of polymorph F4, has 60 atoms in the cell that was calculated.
Relaxed:
Cm; a 20.115, b 9.742, c 17.725, α 90.0, β 124.6, γ 90.0
K 2a 0.670 0.500 0.332
K 2a 0.086 0.000 0.665
K 2a 0.003 0.500 0.997
K 2a 0.922 0.000 0.332
Rb 2a 0.085 0.500 0.664
Rb 2a 0.002 0.000 0.999
Rb 2a 0.255 0.000 0.000
Rb 2a 0.669 0.000 0.331
Tl 2a 0.835 0.500 0.665
Tl 2a 0.919 0.500 0.333
Tl 2a 0.837 0.000 0.666
Tl 2a 0.251 0.500 0.999
V 4b 0.044 0.250 0.832
V 4b 0.295 0.249 0.832
V 4b 0.712 0.250 0.166
V 4b 0.128 0.249 0.498
V 4b 0.878 0.249 0.498
V 4b 0.962 0.250 0.166
Cl 2a 0.862 0.500 0.467
Cl 4b 0.168 0.246 0.828
Cl 4b 0.837 0.246 0.166
Cl 4b 0.588 0.255 0.168
Cl 2a 0.059 0.500 0.862
Cl 4b 0.042 0.296 0.332
Cl 2a 0.951 0.500 0.135
Cl 4b 0.958 0.294 0.665
Cl 4b 0.375 0.706 0.999
Cl 4b 0.799 0.201 0.332
Cl 4b 0.751 0.253 0.494
Cl 4b 0.005 0.244 0.502
Cl 2a 0.144 0.500 0.528
Cl 4b 0.211 0.202 0.665
Cl 4b 0.129 0.793 0.999
Cl 2a 0.280 0.500 0.802
Cl 2a 0.727 0.500 0.197
Cl 4b 0.921 0.250 0.834
Cl 2a 0.894 0.000 0.531
Cl 2a 0.030 0.000 0.800
Cl 2a 0.979 0.000 0.198
Cl 2a 0.112 0.000 0.465
Cl 2a 0.314 0.000 0.863
Cl 2a 0.692 0.000 0.134
Rb has 12 Cl at 3.24–3.86 Å; K has 8 or 10 Cl at 3.14–3.75 Å (uncounted ones from 3.80); Tl has 9 or 10 Cl at 3.17–3.77 Å (uncounted ones from 3.82); V has 6 Cl at 2.47–2.52 Å.
By those neighbours, the Rb polyhedra share corners and faces with one another and form a three-dimensional network; the K polyhedra share corners and edges with one another and form chains; the Tl polyhedra share corners and faces with one another and form chains; the V polyhedra share corners with one another and form a three-dimensional network. All the bonds between cations and anions together form a three-dimensional network.
Volume 23.84 Å³/atom. Energy +27.4 meV/atom above DFT's lowest, where the learned potential had +26.7 above its own lowest of these.
On the final k-mesh, 3×3×2, the largest force is 0.005 eV/Å.
The gap is 1.50 eV, and the smallest direct one 1.52 eV.
The valence top lies at k = (0.000, 0.000, 0.500) in the calculated cell's axes in the up spin, and is 93% V d and 6% Cl p. Its inverse masses along x, y and z are 0.49, 0.06 and 0.61 per electron mass.
The conduction bottom lies at k = (0.000, 0.000, 0.000) in the calculated cell's axes in the up spin, and is 97% V d. Its inverse masses along x, y and z are 2.37, 0.27 and 0.25 per electron mass.
The net moment's size is 36.00 μB for the 60 atoms, with V 2.40 in the atoms' spheres.
The relaxation and the bands in r²SCAN+rVV10 took 24580 s on 60 CPU cores (Intel(R) Xeon(R) Processor), not counting earlier runs of it.

F4-b, one ordering of polymorph F4, has 60 atoms in the cell that was calculated.
Relaxed:
Cm; a 20.106, b 9.737, c 17.728, α 90.0, β 124.5, γ 90.0
K 2a 0.501 0.500 0.000
K 2a 0.834 0.000 0.669
K 2a 0.667 0.500 0.335
K 2a 0.334 0.000 0.666
Rb 2a 0.169 0.500 0.338
Rb 2a 0.584 0.500 0.669
Rb 2a 0.500 0.000 0.001
Rb 2a 0.253 0.500 0.001
Tl 2a 0.419 0.500 0.334
Tl 2a 0.249 0.000 0.003
Tl 2a 0.415 0.000 0.334
Tl 2a 0.584 0.000 0.668
V 4b 0.209 0.750 0.169
V 4b 0.459 0.750 0.168
V 4b 0.542 0.750 0.834
V 4b 0.626 0.750 0.502
V 4b 0.376 0.751 0.502
V 4b 0.792 0.749 0.834
Cl 2a 0.386 0.500 0.533
Cl 4b 0.331 0.751 0.162
Cl 4b 0.668 0.750 0.837
Cl 4b 0.915 0.253 0.830
Cl 2a 0.195 0.500 0.140
Cl 4b 0.712 0.702 0.668
Cl 2a 0.805 0.500 0.865
Cl 4b 0.297 0.705 0.335
Cl 4b 0.382 0.295 0.001
Cl 4b 0.458 0.799 0.668
Cl 4b 0.749 0.258 0.499
Cl 4b 0.503 0.752 0.506
Cl 2a 0.609 0.500 0.470
Cl 4b 0.538 0.795 0.335
Cl 4b 0.121 0.204 0.002
Cl 2a 0.475 0.500 0.199
Cl 2a 0.523 0.500 0.804
Cl 4b 0.588 0.253 0.176
Cl 2a 0.359 0.000 0.469
Cl 2a 0.223 0.000 0.200
Cl 2a 0.778 0.000 0.804
Cl 2a 0.645 0.000 0.533
Cl 2a 0.443 0.000 0.139
Cl 2a 0.558 0.000 0.865
Rb has 10 or 12 Cl at 3.23–3.87 Å (uncounted ones from 3.93); K has 8 Cl at 3.12–3.53 Å; Tl has 9 or 10 Cl at 3.17–3.81 Å (uncounted ones from 3.81); V has 6 Cl at 2.47–2.52 Å.
By those neighbours, the Rb polyhedra share corners, edges and faces with one another and form a three-dimensional network; the K polyhedra share corners and edges with one another and form sheets; the Tl polyhedra share corners, edges and faces with one another and form sheets; the V polyhedra share corners with one another and form a three-dimensional network. All the bonds between cations and anions together form a three-dimensional network.
Volume 23.82 Å³/atom. Energy +27.1 meV/atom above DFT's lowest, where the learned potential had +26.4 above its own lowest of these.
On the final k-mesh, 3×3×2, the largest force is 0.005 eV/Å.
The gap is 1.50 eV, and the smallest direct one 1.52 eV.
The valence top lies at k = (0.000, 0.000, 0.500) in the calculated cell's axes in the up spin, and is 92% V d and 7% Cl p. Its inverse masses along x, y and z are 0.45, 0.17 and 0.60 per electron mass.
The conduction bottom lies at k = (0.000, 0.000, 0.000) in the calculated cell's axes in the up spin, and is 97% V d. Its inverse masses along x, y and z are 2.36, 0.29 and 0.26 per electron mass.
The net moment's size is 36.00 μB for the 60 atoms, with V 2.40 in the atoms' spheres.
The relaxation and the bands in r²SCAN+rVV10 took 285.98 CPU core-hours.

S1264, an ordered state, has 30 atoms in the cell that was calculated.
Relaxed:
P-1; a 8.568, b 9.496, c 9.582, α 77.2, β 81.6, γ 82.1
K 2i 0.250 0.578 0.917
Rb 2i 0.085 0.757 0.412
Tl 2i 0.418 0.086 0.745
V 2i 0.831 0.831 0.837
V 1a 0.000 0.000 0.000
V 1h 0.500 0.500 0.500
V 2i 0.666 0.665 0.669
Cl 2i 0.250 0.086 0.409
Cl 2i 0.084 0.248 0.918
Cl 2i 0.927 0.597 0.766
Cl 2i 0.096 0.924 0.769
Cl 2i 0.238 0.405 0.565
Cl 2i 0.405 0.733 0.575
Cl 2i 0.578 0.418 0.747
Cl 2i 0.264 0.935 0.090
Cl 2i 0.431 0.265 0.097
Rb has 10 Cl at 3.30–3.68 Å; K has 10 Cl at 3.26–3.74 Å; Tl has 10 Cl at 3.30–3.71 Å; V has 6 Cl at 2.47–2.49 Å.
By those neighbours, the Rb polyhedra share edges with one another and form chains; the K polyhedra share faces with one another and form chains; the Tl polyhedra share edges with one another and form chains; the V polyhedra share faces with one another and form chains. All the bonds between cations and anions together form a three-dimensional network.
Volume 24.92 Å³/atom. Energy +11.6 meV/atom above DFT's lowest, where the learned potential had +1.9 above its own lowest of these.
On the final k-mesh, 3×3×3, the largest force is 0.026 eV/Å.
The gap is 1.45 eV, and the smallest direct one 1.47 eV.
The valence top lies at U in the up spin, and is 97% V d. Its inverse masses along x, y and z are 0.38, 0.47 and 0.34 per electron mass.
The conduction bottom lies at Γ in the down spin, and is 96% V d. Its inverse masses along x, y and z are 0.65, 0.67 and 0.57 per electron mass.
The net moment's size is 18.00 μB for the 30 atoms, with V 2.38 in the atoms' spheres.
The relaxation and the bands in r²SCAN+rVV10 took 5005 s on 60 CPU cores (Intel(R) Xeon(R) Processor).

S1289, an ordered state, has 60 atoms in the cell that was calculated.
Its relaxation, from the learned potential's structure, with the volume in Å³/atom, the pressure in GPa, the largest force in eV/Å and the energy in meV/atom above the last step's:
23.785 +0.16 0.064 +0.19
24.264 -0.40 0.063 +0.78
23.785 +0.16 0.064 +0.19
24.264 -0.40 0.063 +0.78
23.852 +0.09 0.009 0.00
Relaxed:
P1; a 9.488, b 11.325, c 15.000, α 75.4, β 84.1, γ 66.6
K 0.565 0.337 0.175
K 0.068 0.447 0.328
K 0.067 0.788 0.327
K 0.933 0.214 0.671
Rb 0.426 0.000 0.827
Rb 0.571 0.000 0.175
Rb 0.928 0.553 0.671
Rb 0.569 0.669 0.174
Tl 0.932 0.881 0.675
Tl 0.432 0.661 0.826
Tl 0.068 0.120 0.325
Tl 0.432 0.333 0.825
V 0.842 0.988 0.946
V 0.158 0.346 0.056
V 0.341 0.286 0.552
V 0.661 0.048 0.446
V 0.841 0.653 0.947
V 0.156 0.013 0.056
V 0.340 0.953 0.551
V 0.664 0.714 0.445
V 0.841 0.321 0.946
V 0.157 0.678 0.057
V 0.343 0.619 0.551
V 0.661 0.381 0.445
Cl 0.519 0.044 0.597
Cl 0.481 0.289 0.400
Cl 0.022 0.109 0.902
Cl 0.977 0.225 0.099
Cl 0.176 0.193 0.498
Cl 0.824 0.142 0.502
Cl 0.677 0.858 0.000
Cl 0.324 0.475 0.004
Cl 0.782 0.062 0.294
Cl 0.216 0.278 0.702
Cl 0.278 0.258 0.207
Cl 0.725 0.080 0.794
Cl 0.521 0.711 0.597
Cl 0.483 0.955 0.401
Cl 0.022 0.774 0.903
Cl 0.976 0.892 0.099
Cl 0.178 0.856 0.497
Cl 0.826 0.810 0.498
Cl 0.676 0.522 0.002
Cl 0.322 0.142 0.002
Cl 0.792 0.719 0.297
Cl 0.215 0.943 0.702
Cl 0.272 0.922 0.208
Cl 0.718 0.744 0.797
Cl 0.521 0.377 0.597
Cl 0.483 0.623 0.400
Cl 0.022 0.442 0.903
Cl 0.976 0.557 0.100
Cl 0.179 0.526 0.494
Cl 0.826 0.473 0.500
Cl 0.677 0.192 0.001
Cl 0.321 0.809 0.002
Cl 0.782 0.389 0.294
Cl 0.224 0.609 0.703
Cl 0.272 0.588 0.209
Cl 0.721 0.408 0.795
Rb has 9 Cl at 3.18–3.70 Å; K has 8 or 9 Cl at 3.09–3.75 Å (uncounted ones from 3.75); Tl has 8 or 9 Cl at 3.11–3.74 Å (uncounted ones from 3.77); V has 6 Cl at 2.43–2.55 Å.
By those neighbours, the Rb polyhedra share corners, edges and faces with one another and form chains; the K polyhedra share corners, edges and faces with one another and form sheets; the Tl polyhedra share corners, edges and faces with one another and form sheets; the V polyhedra share edges with one another and form chains. All the bonds between cations and anions together form a three-dimensional network.

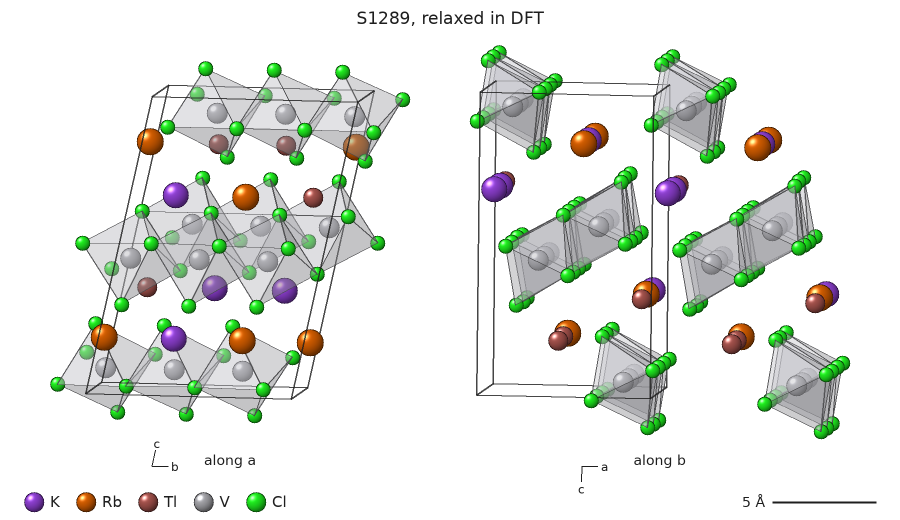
S1289, relaxed in DFT, seen along a (left) and along b (right), with its conventional cell outlined. Polyhedra are drawn round V, and the bonds of Rb, K and Tl are left out.

Volume 23.85 Å³/atom. Energy 0.0 meV/atom above DFT's lowest, where the learned potential had +4.7 above its own lowest of these.
On the final k-mesh, 3×3×2, the largest force is 0.009 eV/Å.
The gap is 2.24 eV, and direct.
The valence top lies at k = (0.000, 0.000, 0.500) in the calculated cell's axes in the up spin, and is 92% V d and 6% Cl p. Its inverse masses along x, y and z are 0.13, 0.35 and 0.05 per electron mass.
The conduction bottom lies at k = (0.000, 0.000, 0.500) in the calculated cell's axes in the up spin, and is 56% V d, 29% Tl p, 6% Cl p and 5% Cl s. Its inverse masses along x, y and z are -0.20, 1.17 and 0.07 per electron mass.
The net moment's size is 36.00 μB for the 60 atoms, with V 2.40 in the atoms' spheres.
The relaxation and the bands in r²SCAN+rVV10 took 17356 s on 60 CPU cores (Intel(R) Xeon(R) Processor), not counting earlier runs of it.
The bands nearest the valence top, in eV from it, for the up spin:
Γ: -0.14 -0.13 -0.10 -0.09 -0.09 -0.07 -0.03 -0.01 2.24 2.34 2.37 2.40 2.41 2.48 2.49 2.53
X: -0.12 -0.11 -0.10 -0.09 -0.09 -0.07 -0.05 -0.03 2.28 2.41 2.43 2.44 2.49 2.50 2.52 2.55
Y: -0.15 -0.13 -0.10 -0.09 -0.08 -0.07 -0.04 0.00 2.24 2.32 2.37 2.39 2.41 2.46 2.49 2.55
Z: -0.13 -0.12 -0.11 -0.10 -0.09 -0.09 -0.08 -0.06 2.32 2.37 2.38 2.40 2.45 2.45 2.47 2.48
R: -0.12 -0.12 -0.11 -0.10 -0.08 -0.08 -0.06 -0.04 2.26 2.31 2.33 2.37 2.39 2.44 2.45 2.46
T: -0.13 -0.12 -0.11 -0.11 -0.09 -0.09 -0.07 -0.06 2.34 2.36 2.38 2.40 2.44 2.46 2.48 2.48
U: -0.13 -0.12 -0.10 -0.10 -0.09 -0.08 -0.06 -0.04 2.27 2.31 2.33 2.37 2.39 2.43 2.46 2.47
V: -0.12 -0.11 -0.10 -0.09 -0.09 -0.07 -0.05 -0.03 2.28 2.42 2.43 2.44 2.49 2.52 2.54 2.54
0.2 of the way from Γ to X: -0.14 -0.13 -0.10 -0.09 -0.09 -0.08 -0.03 -0.01 2.24 2.34 2.37 2.41 2.42 2.48 2.50 2.54
0.4 of the way from Γ to X: -0.13 -0.12 -0.10 -0.09 -0.08 -0.08 -0.04 -0.01 2.24 2.35 2.39 2.43 2.45 2.49 2.51 2.54
0.6 of the way from Γ to X: -0.13 -0.11 -0.10 -0.09 -0.09 -0.08 -0.04 -0.02 2.25 2.37 2.42 2.45 2.48 2.49 2.51 2.54
0.8 of the way from Γ to X: -0.13 -0.11 -0.10 -0.09 -0.09 -0.07 -0.05 -0.03 2.27 2.39 2.43 2.46 2.49 2.50 2.51 2.55
0.2 of the way from Y to Γ: -0.15 -0.13 -0.10 -0.09 -0.08 -0.07 -0.03 0.00 2.24 2.33 2.37 2.39 2.41 2.46 2.49 2.55
0.4 of the way from Y to Γ: -0.15 -0.13 -0.10 -0.09 -0.08 -0.07 -0.03 0.00 2.24 2.33 2.37 2.40 2.40 2.46 2.49 2.54
0.6 of the way from Y to Γ: -0.14 -0.13 -0.10 -0.09 -0.09 -0.07 -0.03 0.00 2.24 2.34 2.37 2.40 2.40 2.47 2.49 2.54
0.8 of the way from Y to Γ: -0.14 -0.13 -0.10 -0.09 -0.09 -0.07 -0.03 0.00 2.24 2.34 2.37 2.40 2.41 2.47 2.49 2.54
0.2 of the way from Γ to Z: -0.13 -0.13 -0.10 -0.09 -0.09 -0.08 -0.04 -0.01 2.26 2.33 2.35 2.41 2.42 2.48 2.50 2.52
0.4 of the way from Γ to Z: -0.13 -0.12 -0.11 -0.10 -0.09 -0.08 -0.05 -0.02 2.30 2.33 2.34 2.42 2.44 2.47 2.50 2.52
0.6 of the way from Γ to Z: -0.12 -0.12 -0.11 -0.10 -0.09 -0.08 -0.06 -0.04 2.31 2.33 2.39 2.41 2.44 2.47 2.49 2.50
0.8 of the way from Γ to Z: -0.13 -0.12 -0.11 -0.10 -0.09 -0.08 -0.08 -0.06 2.32 2.36 2.39 2.42 2.44 2.46 2.48 2.50
0.2 of the way from R to Γ: -0.13 -0.11 -0.10 -0.10 -0.08 -0.08 -0.06 -0.04 2.25 2.29 2.31 2.39 2.40 2.44 2.45 2.48
0.4 of the way from R to Γ: -0.13 -0.11 -0.10 -0.09 -0.08 -0.07 -0.06 -0.03 2.24 2.27 2.30 2.40 2.43 2.46 2.47 2.52
0.6 of the way from R to Γ: -0.12 -0.12 -0.11 -0.09 -0.09 -0.07 -0.05 -0.01 2.23 2.28 2.31 2.42 2.44 2.48 2.49 2.53
0.8 of the way from R to Γ: -0.13 -0.12 -0.11 -0.09 -0.09 -0.07 -0.04 -0.01 2.24 2.31 2.33 2.42 2.44 2.49 2.50 2.52
0.2 of the way from Γ to T: -0.13 -0.13 -0.11 -0.09 -0.09 -0.07 -0.04 -0.01 2.26 2.33 2.35 2.41 2.42 2.49 2.50 2.51
0.4 of the way from Γ to T: -0.13 -0.12 -0.11 -0.09 -0.09 -0.08 -0.04 -0.02 2.29 2.32 2.35 2.42 2.44 2.48 2.50 2.52
0.6 of the way from Γ to T: -0.12 -0.12 -0.11 -0.10 -0.09 -0.08 -0.06 -0.04 2.31 2.33 2.38 2.42 2.43 2.46 2.49 2.50
0.8 of the way from Γ to T: -0.13 -0.12 -0.11 -0.10 -0.10 -0.08 -0.07 -0.06 2.33 2.35 2.39 2.41 2.44 2.46 2.48 2.50
0.2 of the way from U to Γ: -0.13 -0.11 -0.10 -0.10 -0.09 -0.07 -0.06 -0.04 2.26 2.30 2.31 2.39 2.42 2.43 2.46 2.48
0.4 of the way from U to Γ: -0.13 -0.11 -0.11 -0.10 -0.08 -0.07 -0.06 -0.03 2.24 2.27 2.31 2.41 2.45 2.45 2.46 2.50
0.6 of the way from U to Γ: -0.13 -0.12 -0.11 -0.09 -0.08 -0.07 -0.04 -0.02 2.24 2.28 2.31 2.42 2.46 2.47 2.49 2.53
0.8 of the way from U to Γ: -0.13 -0.13 -0.11 -0.09 -0.09 -0.07 -0.04 -0.01 2.24 2.31 2.34 2.41 2.44 2.49 2.50 2.52
0.2 of the way from Γ to V: -0.14 -0.12 -0.10 -0.09 -0.09 -0.08 -0.04 -0.01 2.24 2.35 2.37 2.40 2.42 2.48 2.49 2.54
0.4 of the way from Γ to V: -0.14 -0.11 -0.11 -0.09 -0.09 -0.08 -0.04 -0.01 2.24 2.36 2.38 2.42 2.44 2.49 2.51 2.54
0.6 of the way from Γ to V: -0.13 -0.11 -0.10 -0.10 -0.09 -0.07 -0.04 -0.02 2.25 2.37 2.41 2.45 2.46 2.49 2.51 2.54
0.8 of the way from Γ to V: -0.12 -0.11 -0.10 -0.10 -0.09 -0.08 -0.04 -0.03 2.27 2.40 2.42 2.46 2.48 2.50 2.52 2.54
The bands nearest the valence top, in eV from it, for the down spin:
Γ: -2.90 -2.88 -2.84 -2.83 -2.75 -2.60 -2.34 -2.15 2.31 2.45 2.50 2.86 2.90 2.94 2.98 2.99
X: -2.90 -2.87 -2.82 -2.77 -2.67 -2.55 -2.43 -2.25 2.33 2.63 2.64 2.83 2.83 2.86 2.90 2.99
Y: -2.90 -2.88 -2.83 -2.75 -2.72 -2.62 -2.34 -2.16 2.31 2.47 2.47 2.87 2.89 2.94 2.95 2.98
Z: -3.00 -2.98 -2.96 -2.94 -2.66 -2.51 -2.31 -2.30 2.59 2.76 2.82 2.87 2.88 2.91 2.94 2.94
R: -3.01 -2.99 -2.98 -2.94 -2.74 -2.43 -2.31 -2.24 2.39 2.80 2.82 2.87 2.90 2.92 2.96 2.96
T: -3.00 -2.98 -2.95 -2.94 -2.67 -2.50 -2.32 -2.30 2.59 2.78 2.83 2.84 2.88 2.91 2.94 2.96
U: -3.01 -3.00 -2.97 -2.95 -2.73 -2.43 -2.30 -2.24 2.40 2.79 2.81 2.86 2.92 2.94 2.96 2.97
V: -2.90 -2.88 -2.81 -2.77 -2.69 -2.51 -2.39 -2.29 2.33 2.63 2.64 2.82 2.83 2.85 2.90 2.99
0.2 of the way from Γ to X: -2.90 -2.88 -2.83 -2.81 -2.75 -2.61 -2.35 -2.16 2.31 2.46 2.50 2.87 2.89 2.94 2.97 3.00
0.4 of the way from Γ to X: -2.90 -2.88 -2.83 -2.76 -2.75 -2.62 -2.37 -2.18 2.32 2.49 2.53 2.87 2.88 2.93 2.95 2.99
0.6 of the way from Γ to X: -2.90 -2.87 -2.82 -2.76 -2.69 -2.61 -2.40 -2.21 2.32 2.54 2.58 2.85 2.88 2.91 2.92 2.99
0.8 of the way from Γ to X: -2.90 -2.87 -2.82 -2.77 -2.67 -2.58 -2.42 -2.23 2.33 2.60 2.62 2.83 2.86 2.87 2.90 2.99
0.2 of the way from Y to Γ: -2.90 -2.88 -2.83 -2.75 -2.73 -2.62 -2.34 -2.16 2.31 2.46 2.48 2.87 2.89 2.94 2.95 2.98
0.4 of the way from Y to Γ: -2.90 -2.88 -2.83 -2.76 -2.75 -2.62 -2.34 -2.16 2.31 2.46 2.48 2.87 2.89 2.94 2.96 2.98
0.6 of the way from Y to Γ: -2.90 -2.88 -2.83 -2.79 -2.75 -2.61 -2.34 -2.16 2.31 2.45 2.49 2.87 2.89 2.94 2.97 2.98
0.8 of the way from Y to Γ: -2.90 -2.88 -2.83 -2.82 -2.75 -2.61 -2.34 -2.15 2.31 2.45 2.49 2.86 2.90 2.94 2.98 2.99
0.2 of the way from Γ to Z: -2.90 -2.89 -2.86 -2.84 -2.73 -2.60 -2.34 -2.16 2.33 2.47 2.52 2.87 2.91 2.94 2.97 3.00
0.4 of the way from Γ to Z: -2.94 -2.92 -2.88 -2.86 -2.69 -2.59 -2.33 -2.19 2.39 2.52 2.57 2.89 2.92 2.95 2.96 2.98
0.6 of the way from Γ to Z: -3.00 -2.96 -2.90 -2.88 -2.67 -2.56 -2.33 -2.24 2.48 2.60 2.66 2.89 2.91 2.94 2.96 2.98
0.8 of the way from Γ to Z: -3.02 -3.01 -2.94 -2.91 -2.66 -2.53 -2.32 -2.28 2.56 2.69 2.76 2.87 2.90 2.93 2.94 2.97
0.2 of the way from R to Γ: -3.03 -3.01 -2.95 -2.91 -2.73 -2.45 -2.31 -2.22 2.38 2.75 2.79 2.83 2.88 2.92 2.93 2.98
0.4 of the way from R to Γ: -2.98 -2.96 -2.91 -2.87 -2.72 -2.50 -2.32 -2.20 2.36 2.64 2.68 2.85 2.88 2.93 2.96 2.99
0.6 of the way from R to Γ: -2.94 -2.91 -2.88 -2.84 -2.71 -2.56 -2.33 -2.17 2.33 2.54 2.58 2.87 2.90 2.94 2.96 3.00
0.8 of the way from R to Γ: -2.90 -2.89 -2.85 -2.83 -2.73 -2.60 -2.34 -2.16 2.32 2.47 2.52 2.87 2.90 2.94 2.97 2.99
0.2 of the way from Γ to T: -2.90 -2.89 -2.85 -2.84 -2.73 -2.60 -2.35 -2.16 2.33 2.47 2.51 2.87 2.90 2.94 2.97 3.00
0.4 of the way from Γ to T: -2.94 -2.91 -2.88 -2.86 -2.69 -2.58 -2.34 -2.19 2.39 2.52 2.57 2.89 2.92 2.95 2.97 2.99
0.6 of the way from Γ to T: -3.00 -2.96 -2.90 -2.88 -2.68 -2.55 -2.34 -2.23 2.47 2.60 2.65 2.89 2.92 2.94 2.97 2.99
0.8 of the way from Γ to T: -3.02 -3.01 -2.93 -2.91 -2.67 -2.52 -2.32 -2.28 2.55 2.70 2.75 2.88 2.92 2.92 2.95 2.97
0.2 of the way from U to Γ: -3.02 -3.01 -2.94 -2.92 -2.72 -2.45 -2.31 -2.22 2.39 2.73 2.80 2.83 2.87 2.90 2.95 3.00
0.4 of the way from U to Γ: -2.99 -2.96 -2.90 -2.88 -2.71 -2.50 -2.33 -2.19 2.36 2.63 2.68 2.85 2.87 2.92 2.97 3.00
0.6 of the way from U to Γ: -2.94 -2.91 -2.87 -2.85 -2.71 -2.56 -2.34 -2.17 2.34 2.54 2.58 2.87 2.90 2.94 2.95 2.99
0.8 of the way from U to Γ: -2.91 -2.89 -2.85 -2.83 -2.73 -2.60 -2.34 -2.15 2.32 2.47 2.52 2.87 2.90 2.94 2.96 2.99
0.2 of the way from Γ to V: -2.90 -2.88 -2.83 -2.80 -2.75 -2.61 -2.34 -2.16 2.31 2.46 2.50 2.87 2.90 2.94 2.97 2.99
0.4 of the way from Γ to V: -2.90 -2.88 -2.82 -2.76 -2.74 -2.61 -2.34 -2.20 2.32 2.50 2.53 2.87 2.89 2.92 2.95 2.99
0.6 of the way from Γ to V: -2.90 -2.88 -2.82 -2.77 -2.70 -2.60 -2.35 -2.24 2.32 2.55 2.57 2.85 2.88 2.90 2.94 2.97
0.8 of the way from Γ to V: -2.90 -2.88 -2.81 -2.77 -2.69 -2.54 -2.37 -2.28 2.33 2.60 2.62 2.83 2.86 2.87 2.91 2.98
The density of states per eV and atom, smeared by 0.1 eV, against the energy in eV from the valence top. An orbital's share counts only what lies in the atoms' spheres. Energies with no states are left out. Columns: total, Cl p, K d, V d, Rb d, Tl s, Tl p, up, down.
-6.8: 0.10 0.01 0.00 0.00 0.00 0.03 0.00 0.06 0.03
-6.6: 0.25 0.04 0.00 0.00 0.00 0.06 0.00 0.15 0.09
-6.4: 0.31 0.06 0.00 0.00 0.00 0.06 0.00 0.17 0.15
-6.2: 0.38 0.10 0.00 0.01 0.00 0.02 0.00 0.29 0.09
-6.0: 0.68 0.20 0.00 0.01 0.00 0.01 0.00 0.44 0.25
-5.8: 0.82 0.25 0.00 0.01 0.00 0.01 0.00 0.34 0.48
-5.6: 0.82 0.26 0.00 0.01 0.00 0.01 0.00 0.38 0.44
-5.4: 0.71 0.23 0.00 0.01 0.00 0.01 0.00 0.31 0.40
-5.2: 0.67 0.22 0.00 0.02 0.00 0.01 0.00 0.37 0.30
-5.0: 0.90 0.30 0.00 0.03 0.00 0.01 0.00 0.46 0.44
-4.8: 1.11 0.38 0.00 0.04 0.00 0.01 0.00 0.60 0.51
-4.6: 1.19 0.42 0.00 0.05 0.00 0.01 0.00 0.57 0.62
-4.4: 1.26 0.46 0.00 0.05 0.00 0.01 0.00 0.65 0.61
-4.2: 1.40 0.52 0.00 0.05 0.00 0.01 0.00 0.71 0.70
-4.0: 1.48 0.56 0.00 0.05 0.00 0.01 0.00 0.73 0.76
-3.8: 1.47 0.57 0.00 0.04 0.00 0.01 0.00 0.71 0.76
-3.6: 1.33 0.52 0.00 0.02 0.00 0.00 0.00 0.64 0.69
-3.4: 1.34 0.54 0.00 0.01 0.00 0.00 0.00 0.63 0.70
-3.2: 0.96 0.40 0.00 0.01 0.00 0.00 0.00 0.44 0.52
-3.0: 0.62 0.26 0.00 0.01 0.00 0.01 0.00 0.31 0.31
-2.8: 0.32 0.12 0.00 0.01 0.00 0.03 0.00 0.14 0.19
-2.6: 0.19 0.06 0.00 0.00 0.00 0.04 0.00 0.10 0.10
-2.4: 0.23 0.07 0.00 0.01 0.00 0.06 0.00 0.12 0.11
-2.2: 0.11 0.03 0.00 0.00 0.00 0.03 0.00 0.03 0.08
-2.0: 0.01 0.00 0.00 0.00 0.00 0.00 0.00 0.00 0.01
-0.8: 0.07 0.00 0.00 0.05 0.00 0.00 0.00 0.07 0.00
-0.6: 0.45 0.02 0.00 0.32 0.00 0.00 0.00 0.45 0.00
-0.4: 0.83 0.03 0.00 0.61 0.00 0.00 0.00 0.83 0.00
-0.2: 1.17 0.04 0.00 0.89 0.00 0.00 0.00 1.17 0.00
0.0: 0.45 0.02 0.00 0.35 0.00 0.00 0.00 0.45 0.00
0.2: 0.01 0.00 0.00 0.01 0.00 0.00 0.00 0.01 0.00
2.2: 0.12 0.00 0.00 0.06 0.00 0.00 0.01 0.10 0.02
2.4: 0.56 0.02 0.00 0.32 0.00 0.00 0.03 0.49 0.07
2.6: 0.97 0.05 0.00 0.64 0.00 0.00 0.02 0.86 0.10
2.8: 0.84 0.04 0.00 0.52 0.00 0.00 0.02 0.59 0.25
3.0: 0.54 0.01 0.00 0.26 0.00 0.00 0.03 0.04 0.50
3.2: 0.63 0.02 0.00 0.28 0.00 0.00 0.05 0.07 0.56
3.4: 0.74 0.02 0.00 0.38 0.00 0.00 0.04 0.11 0.63
3.6: 1.10 0.04 0.00 0.64 0.00 0.00 0.04 0.12 0.98
3.8: 1.17 0.05 0.00 0.69 0.00 0.00 0.05 0.15 1.03
4.0: 1.09 0.04 0.00 0.63 0.00 0.00 0.06 0.16 0.93
4.2: 0.57 0.03 0.00 0.25 0.00 0.00 0.06 0.14 0.43
4.4: 0.38 0.03 0.00 0.09 0.00 0.00 0.07 0.09 0.28
4.6: 0.22 0.02 0.00 0.03 0.00 0.00 0.04 0.09 0.14
4.8: 0.15 0.01 0.00 0.01 0.00 0.00 0.03 0.06 0.09
5.0: 0.12 0.01 0.00 0.01 0.01 0.00 0.01 0.06 0.06
5.2: 0.15 0.01 0.01 0.00 0.01 0.00 0.00 0.11 0.03
5.4: 0.26 0.01 0.01 0.01 0.01 0.00 0.00 0.20 0.06
5.6: 0.44 0.02 0.02 0.01 0.02 0.00 0.00 0.33 0.11
5.8: 0.56 0.02 0.03 0.02 0.03 0.00 0.01 0.36 0.19
6.0: 0.66 0.03 0.04 0.02 0.04 0.00 0.01 0.37 0.29
6.2: 0.74 0.03 0.05 0.02 0.04 0.00 0.01 0.37 0.38
6.4: 0.76 0.03 0.05 0.03 0.05 0.00 0.01 0.37 0.39
6.6: 0.80 0.04 0.06 0.03 0.05 0.00 0.01 0.40 0.40
6.8: 0.78 0.04 0.06 0.02 0.05 0.00 0.01 0.39 0.38
7.0: 0.81 0.04 0.07 0.03 0.06 0.00 0.01 0.39 0.41
7.2: 0.82 0.04 0.08 0.03 0.06 0.00 0.01 0.41 0.41
7.4: 0.81 0.04 0.08 0.03 0.05 0.00 0.01 0.41 0.40
7.6: 0.79 0.04 0.09 0.03 0.05 0.00 0.01 0.39 0.40
7.8: 0.76 0.04 0.09 0.02 0.05 0.00 0.01 0.37 0.39
8.0: 0.75 0.04 0.09 0.02 0.05 0.00 0.01 0.34 0.41

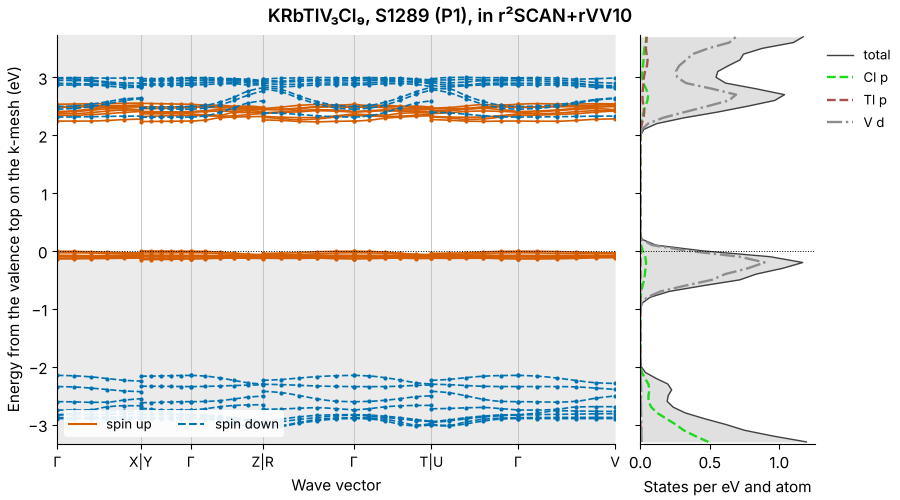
Bands and density of states of S1289, in its cell of 60 atoms. The gap is 2.24 eV and direct. The valence top lies at k = (0.00, 0.00, 0.50) in the calculated cell's axes with most weight on V d, and the conduction bottom at k = (0.00, 0.00, 0.50) in the calculated cell's axes with most on V d. Dots are calculated levels and lines join them in order of energy; only 16 bands round the valence top were kept for each spin, and any others lie in the grey areas.

S1301, an ordered state of polymorph S1289, has 60 atoms in the cell that was calculated.
Its relaxation, from the learned potential's structure, with the volume in Å³/atom, the pressure in GPa, the largest force in eV/Å and the energy in meV/atom above the last step's:
23.778 +0.17 0.062 +0.16
24.257 -0.41 0.064 +0.73
23.852 +0.09 0.010 0.00
Relaxed:
P1; a 9.490, b 11.326, c 14.996, α 75.4, β 84.1, γ 66.6
K 0.932 0.050 0.672
K 0.067 0.286 0.328
K 0.933 0.714 0.673
K 0.570 0.500 0.174
Rb 0.429 0.833 0.827
Rb 0.572 0.838 0.173
Rb 0.928 0.383 0.672
Rb 0.429 0.498 0.827
Tl 0.434 0.163 0.823
Tl 0.565 0.171 0.175
Tl 0.069 0.950 0.326
Tl 0.067 0.621 0.325
V 0.659 0.215 0.446
V 0.160 0.511 0.056
V 0.339 0.119 0.553
V 0.844 0.820 0.945
V 0.659 0.882 0.448
V 0.158 0.179 0.055
V 0.337 0.787 0.553
V 0.844 0.487 0.946
V 0.659 0.548 0.446
V 0.160 0.845 0.055
V 0.339 0.453 0.552
V 0.842 0.154 0.947
Cl 0.781 0.225 0.295
Cl 0.280 0.420 0.207
Cl 0.217 0.109 0.703
Cl 0.730 0.911 0.792
Cl 0.678 0.358 0.001
Cl 0.177 0.358 0.496
Cl 0.323 0.976 0.002
Cl 0.822 0.975 0.504
Cl 0.519 0.211 0.598
Cl 0.023 0.275 0.902
Cl 0.480 0.123 0.401
Cl 0.979 0.057 0.099
Cl 0.782 0.893 0.297
Cl 0.274 0.093 0.208
Cl 0.210 0.780 0.703
Cl 0.726 0.580 0.795
Cl 0.678 0.024 0.998
Cl 0.174 0.028 0.498
Cl 0.326 0.640 0.003
Cl 0.822 0.643 0.501
Cl 0.517 0.877 0.599
Cl 0.024 0.942 0.902
Cl 0.480 0.790 0.402
Cl 0.979 0.724 0.099
Cl 0.782 0.555 0.295
Cl 0.282 0.752 0.205
Cl 0.218 0.442 0.703
Cl 0.723 0.239 0.795
Cl 0.679 0.690 0.001
Cl 0.174 0.691 0.501
Cl 0.323 0.308 0.001
Cl 0.823 0.307 0.500
Cl 0.518 0.545 0.597
Cl 0.025 0.608 0.902
Cl 0.480 0.456 0.401
Cl 0.979 0.391 0.100
Rb has 9 Cl at 3.16–3.72 Å; K has 8 or 9 Cl at 3.10–3.71 Å (uncounted ones from 3.76); Tl has 9 Cl at 3.13–3.77 Å; V has 6 Cl at 2.43–2.55 Å.
By those neighbours, the Rb polyhedra share corners, edges and faces with one another and form sheets; the K polyhedra share corners, edges and faces with one another and form chains; the Tl polyhedra share corners, edges and faces with one another and form sheets; the V polyhedra share edges with one another and form chains. All the bonds between cations and anions together form a three-dimensional network.

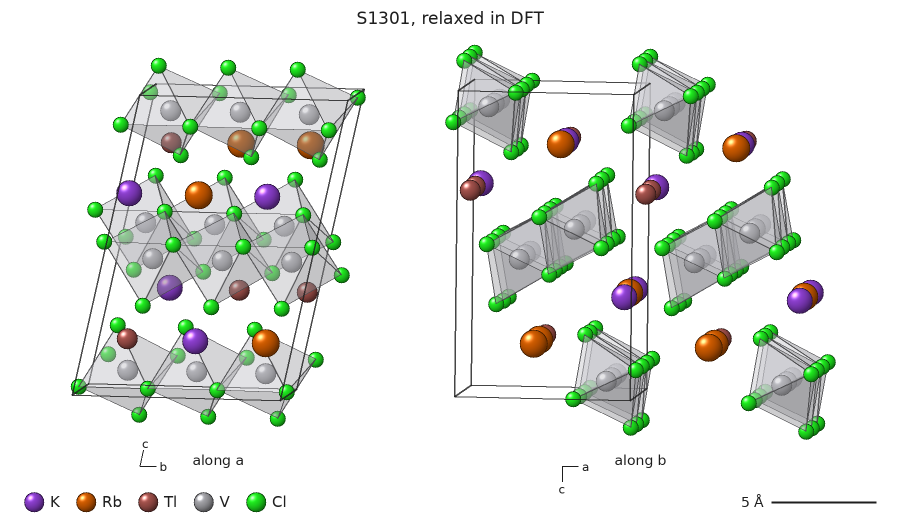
S1301, relaxed in DFT, seen along a (left) and along b (right), with its conventional cell outlined. Polyhedra are drawn round V, and the bonds of Rb, K and Tl are left out.

Volume 23.85 Å³/atom. Energy +0.1 meV/atom above DFT's lowest, where the learned potential had +4.8 above its own lowest of these.
On the final k-mesh, 3×3×2, the largest force is 0.009 eV/Å.
The gap is 2.25 eV, and the smallest direct one 2.29 eV.
The valence top lies at k = (0.000, 0.000, 0.500) in the calculated cell's axes in the up spin, and is 92% V d and 6% Cl p. Its inverse masses along x, y and z are 0.14, 0.35 and 0.07 per electron mass.
The conduction bottom lies at k = (0.333, 0.333, 0.500) in the calculated cell's axes in the up spin, and is 86% V d, 6% Tl p, 4% Cl p and 4% Cl s. Its inverse masses along x, y and z are 0.35, 0.88 and 0.06 per electron mass.
The net moment's size is 36.00 μB for the 60 atoms, with V 2.40 in the atoms' spheres.
The relaxation and the bands in r²SCAN+rVV10 took 10704 s on 60 CPU cores (Intel(R) Xeon(R) Processor), not counting earlier runs of it.
The density of states per eV and atom, smeared by 0.1 eV, against the energy in eV from the valence top. An orbital's share counts only what lies in the atoms' spheres. Energies with no states are left out. Columns: total, Cl p, V d, Tl s, Tl p, up, down.
-6.8: 0.10 0.01 0.00 0.03 0.00 0.07 0.03
-6.6: 0.25 0.04 0.00 0.06 0.00 0.15 0.10
-6.4: 0.31 0.06 0.00 0.06 0.00 0.16 0.14
-6.2: 0.37 0.10 0.01 0.02 0.00 0.29 0.08
-6.0: 0.68 0.20 0.01 0.01 0.00 0.44 0.25
-5.8: 0.82 0.25 0.01 0.01 0.00 0.34 0.48
-5.6: 0.82 0.26 0.01 0.01 0.00 0.38 0.44
-5.4: 0.71 0.23 0.01 0.01 0.00 0.31 0.40
-5.2: 0.68 0.22 0.02 0.01 0.00 0.38 0.30
-5.0: 0.90 0.30 0.03 0.01 0.00 0.46 0.44
-4.8: 1.09 0.38 0.04 0.01 0.00 0.59 0.50
-4.6: 1.19 0.43 0.05 0.01 0.00 0.57 0.62
-4.4: 1.26 0.46 0.05 0.01 0.00 0.65 0.61
-4.2: 1.40 0.52 0.05 0.01 0.00 0.71 0.69
-4.0: 1.49 0.56 0.05 0.01 0.00 0.73 0.76
-3.8: 1.47 0.57 0.04 0.01 0.00 0.71 0.76
-3.6: 1.33 0.52 0.02 0.00 0.00 0.64 0.69
-3.4: 1.34 0.54 0.01 0.00 0.00 0.64 0.71
-3.2: 0.96 0.40 0.01 0.00 0.00 0.44 0.52
-3.0: 0.61 0.26 0.01 0.00 0.00 0.31 0.31
-2.8: 0.31 0.12 0.00 0.02 0.00 0.13 0.18
-2.6: 0.25 0.07 0.01 0.06 0.00 0.13 0.12
-2.4: 0.21 0.06 0.00 0.05 0.00 0.09 0.12
-2.2: 0.09 0.03 0.00 0.03 0.00 0.03 0.07
-2.0: 0.01 0.00 0.00 0.00 0.00 0.00 0.01
-0.8: 0.07 0.00 0.05 0.00 0.00 0.07 0.00
-0.6: 0.45 0.02 0.32 0.00 0.00 0.45 0.00
-0.4: 0.83 0.03 0.61 0.00 0.00 0.83 0.00
-0.2: 1.17 0.04 0.90 0.00 0.00 1.17 0.00
0.0: 0.46 0.02 0.35 0.00 0.00 0.46 0.00
0.2: 0.01 0.00 0.01 0.00 0.00 0.01 0.00
2.2: 0.09 0.00 0.05 0.00 0.00 0.09 0.00
2.4: 0.55 0.02 0.33 0.00 0.02 0.49 0.06
2.6: 0.99 0.05 0.64 0.00 0.02 0.86 0.13
2.8: 0.85 0.04 0.51 0.00 0.03 0.58 0.27
3.0: 0.60 0.02 0.27 0.00 0.04 0.09 0.51
3.2: 0.64 0.02 0.28 0.00 0.05 0.10 0.54
3.4: 0.67 0.02 0.37 0.00 0.03 0.05 0.62
3.6: 1.10 0.04 0.65 0.00 0.04 0.11 0.99
3.8: 1.18 0.05 0.69 0.00 0.05 0.15 1.03
4.0: 1.08 0.04 0.63 0.00 0.06 0.16 0.92
4.2: 0.56 0.03 0.25 0.00 0.06 0.14 0.42
4.4: 0.36 0.02 0.09 0.00 0.06 0.09 0.27
4.6: 0.20 0.01 0.03 0.00 0.04 0.06 0.14
4.8: 0.14 0.01 0.01 0.00 0.03 0.08 0.06
5.0: 0.13 0.01 0.01 0.00 0.01 0.05 0.07
5.2: 0.15 0.01 0.00 0.00 0.00 0.11 0.04
5.4: 0.27 0.01 0.01 0.00 0.00 0.21 0.06
5.6: 0.45 0.02 0.01 0.00 0.01 0.33 0.12
5.8: 0.52 0.02 0.01 0.00 0.01 0.32 0.20
6.0: 0.57 0.02 0.02 0.00 0.01 0.28 0.29

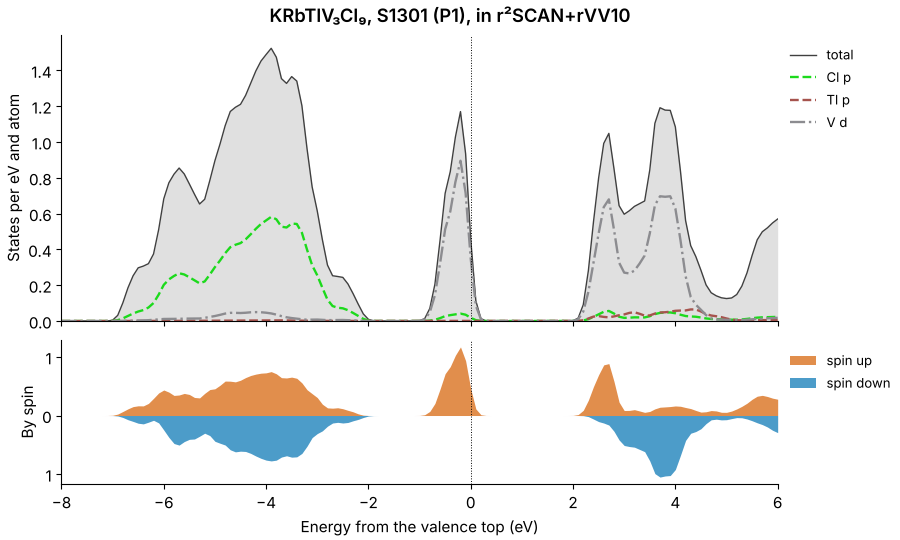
Density of states of S1301, smeared by 0.1 eV. The gap on the k-mesh is 2.25 eV. The valence top has most weight on V d, and the conduction bottom on V d. No bands along a path were calculated for this cell of 60 atoms.

S1338, an ordered state, assigned to no polymorph, has 30 atoms in the cell that was calculated.
Relaxed:
P1; a 6.179, b 11.978, c 12.000, α 60.1, β 89.6, γ 90.0
K 0.249 0.350 0.015
K 0.754 0.640 0.015
Rb 0.745 0.995 0.373
Rb 0.255 0.640 0.372
Tl 0.250 0.997 0.662
Tl 0.757 0.348 0.662
V 0.520 0.330 0.347
V 0.486 0.660 0.687
V 0.755 0.998 0.011
V 0.255 0.998 0.010
V 0.020 0.330 0.347
V 0.986 0.660 0.687
Cl 0.770 0.497 0.339
Cl 0.769 0.172 0.513
Cl 0.774 0.326 0.186
Cl 0.732 0.495 0.847
Cl 0.738 0.666 0.521
Cl 0.735 0.819 0.694
Cl 0.239 0.820 0.522
Cl 0.234 0.663 0.847
Cl 0.238 0.495 0.692
Cl 0.268 0.170 0.341
Cl 0.272 0.493 0.185
Cl 0.266 0.324 0.512
Cl 0.005 0.901 0.920
Cl 0.006 0.185 0.917
Cl 0.002 0.906 0.196
Cl 0.502 0.095 0.100
Cl 0.505 0.812 0.102
Cl 0.507 0.090 0.823
Rb has 10 Cl at 3.21–3.77 Å; K has 9 Cl at 3.12–3.74 Å (uncounted ones from 3.75); Tl has 8 or 9 Cl at 3.09–3.69 Å (uncounted ones from 3.74); V has 6 Cl at 2.47–2.50 Å.
By those neighbours, the Rb polyhedra share edges and faces with one another and form chains; the K polyhedra share corners and faces with one another and form chains; the Tl polyhedra share corners and edges with one another and form chains; the V polyhedra share faces with one another and form chains. All the bonds between cations and anions together form a three-dimensional network.
Volume 25.66 Å³/atom. Energy +18.7 meV/atom above DFT's lowest, where the learned potential had +5.2 above its own lowest of these.
On the final k-mesh, 4×3×3, the largest force is 0.012 eV/Å.
The gap is 1.10 eV, and the smallest direct one 1.18 eV.
The valence top lies at Γ in the up spin, and is 97% V d. Its inverse masses along x, y and z are 1.22, 0.01 and 0.01 per electron mass.
The conduction bottom lies at Γ in the down spin, and is 94% V d. Its inverse masses along x, y and z are 1.58, 0.15 and 0.16 per electron mass.
The net moment's size is 18.00 μB for the 30 atoms, with V 2.39 in the atoms' spheres.
The relaxation and the bands in r²SCAN+rVV10 took 111.57 CPU core-hours.

S1339, an ordered state, has 30 atoms in the cell that was calculated.
Relaxed:
P1; a 6.896, b 6.955, c 18.165, α 99.7, β 90.0, γ 119.6
K 0.965 0.938 0.750
K 0.610 0.966 0.247
Rb 0.616 0.150 0.575
Rb 0.160 0.163 0.076
Tl 0.406 0.733 0.915
Tl 0.959 0.747 0.418
V 0.287 0.450 0.498
V 0.676 0.329 0.825
V 0.287 0.553 0.672
V 0.786 0.450 0.998
V 0.288 0.350 0.325
V 0.899 0.574 0.172
Cl 0.913 0.246 0.902
Cl 0.114 0.179 0.585
Cl 0.406 0.410 0.767
Cl 0.872 0.709 0.908
Cl 0.612 0.649 0.597
Cl 0.479 0.935 0.753
Cl 0.417 0.217 0.925
Cl 0.140 0.670 0.573
Cl 0.933 0.461 0.729
Cl 0.429 0.225 0.422
Cl 0.695 0.193 0.090
Cl 0.170 0.497 0.232
Cl 0.467 0.722 0.413
Cl 0.156 0.678 0.070
Cl 0.096 0.968 0.244
Cl 0.963 0.255 0.400
Cl 0.664 0.659 0.095
Cl 0.646 0.448 0.270
Rb has 10 or 11 Cl at 3.25–3.85 Å (uncounted ones from 3.93); K has 8 Cl at 3.13–3.60 Å; Tl has 10 Cl at 3.15–3.81 Å; V has 6 Cl at 2.44–2.50 Å.
By those neighbours, the Rb polyhedra share corners with one another and form sheets; the K polyhedra share corners with one another and form chains; the Tl polyhedra share corners with one another and form sheets; the V polyhedra share corners and faces with one another and form a three-dimensional network. All the bonds between cations and anions together form a three-dimensional network.
Volume 24.76 Å³/atom. Energy +13.7 meV/atom above DFT's lowest, where the learned potential had +7.3 above its own lowest of these.
On the final k-mesh, 4×4×2, the largest force is 0.015 eV/Å.
The gap is 1.68 eV, and the smallest direct one 1.70 eV.
The valence top lies at Γ in the up spin, and is 97% V d. Its inverse masses along x, y and z are 0.01, 0.04 and 0.72 per electron mass.
The conduction bottom lies at k = (0.500, 0.250, 0.000) in the calculated cell's axes in the up spin, and is 91% V d and 3% Cl p. Its inverse masses along x, y and z are 0.17, 0.56 and 0.03 per electron mass.
The net moment's size is 18.00 μB for the 30 atoms, with V 2.38 in the atoms' spheres.
The relaxation and the bands in r²SCAN+rVV10 took 2931 s on 60 CPU cores (Intel(R) Xeon(R) Processor), not counting earlier runs of it.

S1340, an ordered state of polymorph S1339, has 30 atoms in the cell that was calculated.
Relaxed:
P1; a 6.909, b 6.914, c 18.302, α 100.1, β 90.7, γ 119.9
K 0.314 0.562 0.809
K 0.785 0.598 0.320
Rb 0.013 0.021 0.971
Rb 0.537 0.988 0.464
Tl 0.951 0.756 0.644
Tl 0.370 0.833 0.140
V 0.255 0.374 0.565
V 0.639 0.145 0.719
V 0.662 0.293 0.892
V 0.683 0.444 0.065
V 0.066 0.214 0.217
V 0.161 0.292 0.391
Cl 0.508 0.516 0.959
Cl 0.518 0.052 0.987
Cl 0.325 0.055 0.797
Cl 0.470 0.222 0.618
Cl 0.480 0.739 0.656
Cl 0.998 0.531 0.987
Cl 0.813 0.070 0.822
Cl 0.810 0.537 0.797
Cl 0.985 0.241 0.657
Cl 0.052 0.500 0.492
Cl 0.043 0.005 0.471
Cl 0.795 0.092 0.312
Cl 0.852 0.375 0.168
Cl 0.838 0.850 0.127
Cl 0.528 0.492 0.470
Cl 0.270 0.085 0.291
Cl 0.279 0.579 0.312
Cl 0.339 0.353 0.127
Rb has 9 Cl at 3.16–3.55 Å; K has 9 Cl at 3.08–3.53 Å; Tl has 11 Cl at 3.18–3.80 Å; V has 6 Cl at 2.44–2.52 Å.
By those neighbours, the Rb polyhedra share corners with one another and form sheets; the K polyhedra share corners with one another and form sheets; the Tl polyhedra share corners with one another and form sheets; the V polyhedra share corners and faces with one another and form a three-dimensional network. All the bonds between cations and anions together form a three-dimensional network.
Volume 24.69 Å³/atom. Energy +13.3 meV/atom above DFT's lowest, where the learned potential had +7.4 above its own lowest of these.
On the final k-mesh, 4×4×2, the largest force is 0.021 eV/Å.
The gap is 1.71 eV, and the smallest direct one 1.72 eV.
The valence top lies at Γ in the up spin, and is 97% V d and 3% Cl p. Its inverse masses along x, y and z are 0.01, 0.02 and 0.64 per electron mass.
The conduction bottom lies at V in the up spin, and is 79% V d and 16% Tl p. Its inverse masses along x, y and z are 0.65, 0.70 and 1.64 per electron mass.
The net moment's size is 18.00 μB for the 30 atoms, with V 2.38 to 2.39 in the atoms' spheres.
The relaxation and the bands in r²SCAN+rVV10 took 152.03 CPU core-hours.

S1386, an ordered state, has 30 atoms in the cell that was calculated.
Relaxed:
P1; a 8.604, b 8.604, c 10.342, α 103.7, β 103.7, γ 98.3
K 0.979 0.316 0.497
K 0.644 0.983 0.497
Rb 0.313 0.649 0.497
Rb 0.980 0.314 0.996
Tl 0.653 0.971 0.998
Tl 0.324 0.643 0.997
V 0.816 0.648 0.249
V 0.981 0.814 0.746
V 0.482 0.314 0.248
V 0.648 0.479 0.744
V 0.148 0.981 0.248
V 0.314 0.147 0.746
Cl 0.619 0.343 0.496
Cl 0.091 0.678 0.207
Cl 0.012 0.946 0.997
Cl 0.539 0.621 0.289
Cl 0.284 0.871 0.787
Cl 0.342 0.424 0.705
Cl 0.285 0.015 0.497
Cl 0.760 0.344 0.210
Cl 0.683 0.612 0.996
Cl 0.203 0.285 0.290
Cl 0.952 0.535 0.783
Cl 0.007 0.091 0.701
Cl 0.947 0.676 0.497
Cl 0.426 0.010 0.210
Cl 0.349 0.283 0.997
Cl 0.870 0.954 0.292
Cl 0.617 0.201 0.783
Cl 0.677 0.759 0.705
Rb has 8 Cl at 3.19–3.28 Å; K has 8 Cl at 3.13–3.21 Å; Tl has 8 Cl at 3.13–3.29 Å; V has 6 Cl at 2.48–2.53 Å.
By those neighbours, the Rb polyhedra share edges with one another and form isolated groups; the K polyhedra share faces with one another and form isolated groups; the Tl polyhedra share faces with one another and form isolated groups; the V polyhedra share corners and edges with one another and form sheets. All the bonds between cations and anions together form a three-dimensional network.
Volume 23.53 Å³/atom. Energy +14.7 meV/atom above DFT's lowest, where the learned potential had +16.2 above its own lowest of these.
On the final k-mesh, 3×3×3, the largest force is 0.010 eV/Å.
The gap is 1.88 eV, and the smallest direct one 1.93 eV.
The valence top lies at Γ in the up spin, and is 91% V d and 8% Cl p. Its inverse masses along x, y and z are 0.04, 0.06 and 0.79 per electron mass.
The conduction bottom lies at Z in the up spin, and is 77% V d, 14% Tl p and 4% Cl s. Its inverse masses along x, y and z are 0.59, 0.64 and -0.03 per electron mass.
The net moment's size is 18.00 μB for the 30 atoms, with V 2.40 in the atoms' spheres.
The relaxation and the bands in r²SCAN+rVV10 took 102.93 CPU core-hours.

S1536, an ordered state, has 30 atoms in the cell that was calculated.
Relaxed:
Cm; a 9.811, b 29.523, c 6.943, α 90.0, β 134.7, γ 90.0
K 2a 0.589 0.000 0.648
K 2a 0.073 0.000 0.629
Rb 4b 0.087 0.832 0.708
Tl 4b 0.081 0.667 0.706
V 4b 0.082 0.583 0.182
V 4b 0.084 0.750 0.194
V 4b 0.083 0.917 0.182
Cl 4b 0.534 0.666 0.150
Cl 4b 0.628 0.834 0.223
Cl 4b 0.870 0.593 0.256
Cl 4b 0.297 0.911 0.682
Cl 4b 0.334 0.756 0.695
Cl 4b 0.841 0.740 0.208
Cl 2a 0.144 0.000 0.235
Cl 4b 0.370 0.574 0.681
Cl 2a 0.520 0.000 0.130
Cl 4b 0.796 0.928 0.108
Rb has 11 Cl at 3.20–3.78 Å; K has 8 or 9 Cl at 3.11–3.75 Å; Tl has 10 Cl at 3.13–3.69 Å; V has 6 Cl at 2.47–2.51 Å.
By those neighbours, the Rb polyhedra share corners with one another and form sheets; the K polyhedra share corners and edges with one another and form sheets; the Tl polyhedra share corners with one another and form sheets; the V polyhedra share corners with one another and form a three-dimensional network. All the bonds between cations and anions together form a three-dimensional network.
Volume 23.85 Å³/atom. Energy +26.0 meV/atom above DFT's lowest, where the learned potential had +25.3 above its own lowest of these.
On the final k-mesh, 4×4×2, the largest force is 0.014 eV/Å.
The gap is 1.52 eV, and direct to within 0.005 eV.
The valence top lies at Γ in the up spin, and is 93% V d and 6% Cl p. Its inverse masses along x, y and z are 0.57, 0.02 and 0.58 per electron mass.
The conduction bottom lies at Γ in the up spin, and is 97% V d. Its inverse masses along x, y and z are 1.03, 0.02 and 1.70 per electron mass.
The net moment's size is 18.00 μB for the 30 atoms, with V 2.40 in the atoms' spheres.
The relaxation and the bands in r²SCAN+rVV10 took 145.92 CPU core-hours.
